# Raman spectra of a single crystal: CsRbAgBrF2, polymorph F1

The nominal charges in CsRbAgBrF2 are Cs +1, Rb +1, Ag +1, Br -1 and F -1.

The state of this polymorph that was run is S1.

The modes are from r²SCAN+rVV10, and the response to a field from r²SCAN, in our DFT code.

A single crystal shows a mode's Raman tensor entry by entry. With the laser polarised along i and the analyser along j, a line's area goes as the square of the entry ij, summed over a degenerate mode's partners, times (ν₀ − ν)⁴ (n + 1)/ν, as in a powder. So turning the crystal sorts the lines by symmetry. The tensors are those calculated for the Raman spectrum, in the Cartesian axes of the relaxed cell, and are printed in its log.

The largest area is that of the mode at 131 cm⁻¹ (Ag) in the geometry xx, where the squared entry is 0.4275 Å⁴/amu. With that as 100, at 532 nm and 300 K, the areas are:

| cm⁻¹ | Symmetry | xx | yy | zz | yz | xz | xy |
| --- | --- | --- | --- | --- | --- | --- | --- |
| 35.1 | B3g | 0.0 | 0.0 | 0.0 | 2.3 | 0.0 | 0.0 |
| 42.2 | B2g | 0.0 | 0.0 | 0.0 | 0.0 | 24.6 | 0.0 |
| 46.8 | B2g | 0.0 | 0.0 | 0.0 | 0.0 | 2.9 | 0.0 |
| 50.2 | B3g | 0.0 | 0.0 | 0.0 | 28.8 | 0.0 | 0.0 |
| 55.8 | Ag | 10.8 | 2.7 | 15.7 | 0.0 | 0.0 | 0.0 |
| 68.7 | Ag | 4.0 | 2.2 | 2.6 | 0.0 | 0.0 | 0.0 |
| 71.5 | B2g | 0.0 | 0.0 | 0.0 | 0.0 | 0.5 | 0.0 |
| 73.1 | B3g | 0.0 | 0.0 | 0.0 | 21.1 | 0.0 | 0.0 |
| 98.2 | Ag | 1.2 | 0.9 | 12.1 | 0.0 | 0.0 | 0.0 |
| 105.9 | B3g | 0.0 | 0.0 | 0.0 | 1.0 | 0.0 | 0.0 |
| 126.9 | B3g | 0.0 | 0.0 | 0.0 | 1.6 | 0.0 | 0.0 |
| 131.0 | Ag | 100.0 | 6.9 | 75.9 | 0.0 | 0.0 | 0.0 |
| 140.3 | B1g | 0.0 | 0.0 | 0.0 | 0.0 | 0.0 | 3.1 |
| 141.1 | B2g | 0.0 | 0.0 | 0.0 | 0.0 | 1.1 | 0.0 |
| 172.8 | B2g | 0.0 | 0.0 | 0.0 | 0.0 | 5.1 | 0.0 |
| 203.0 | Ag | 10.4 | 0.7 | 0.1 | 0.0 | 0.0 | 0.0 |
| 237.2 | B3g | 0.0 | 0.0 | 0.0 | 7.3 | 0.0 | 0.0 |
| 308.2 | Ag | 1.7 | 4.4 | 10.1 | 0.0 | 0.0 | 0.0 |

The Raman tensors are static ones, which hold for a laser well below the crystal's electronic transitions. On its k-mesh, r²SCAN+rVV10 gives 2.95 eV for both the gap and the smallest direct gap. The r²SCAN run for the field gives a gap of 3.01 eV on its own mesh. HSE06 gives 3.88 eV, on the mesh of its run in a field. The laser's 2.33 eV is 0.62 eV below the smallest calculated gap, where the approach to resonance can already strengthen some lines more than others.

These gaps are only a guide to where absorption starts, since semilocal functionals tend to make gaps too small, a k-mesh can miss the band edges, and excitons are left out. The modes' frequencies and symmetries don't depend on the laser, but the strengths are those of scattering far from resonance, and a spectrum measured with this laser may have different ones.

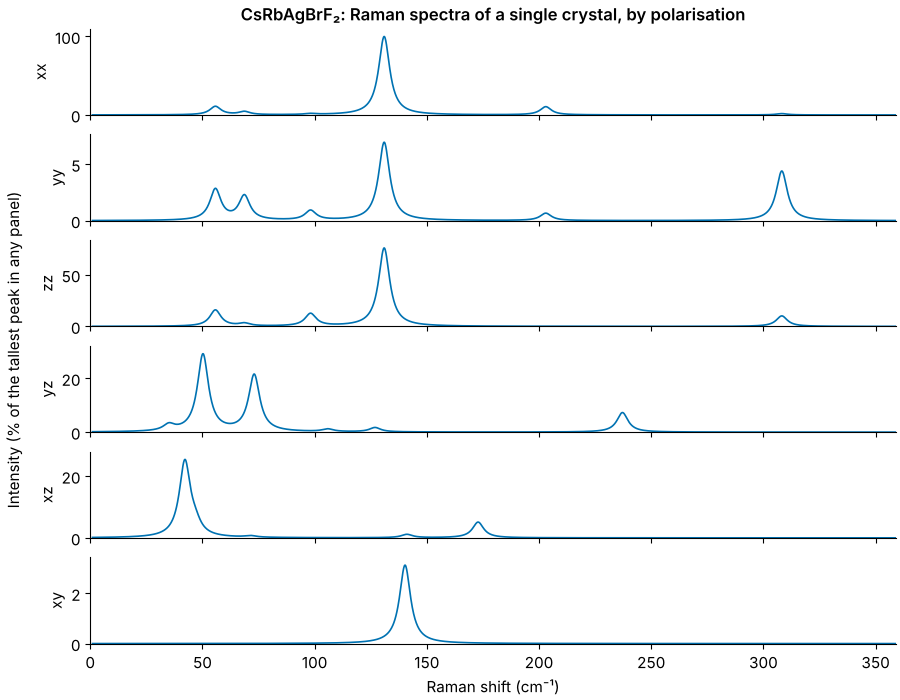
The Raman spectra of a single crystal of polymorph F1 of CsRbAgBrF2 at 532 nm and 300 K, with resonance left out. Each panel's two letters are the Cartesian axes along which the incoming and the scattered light are polarised, and each has its own scale. Lines are drawn 6 cm⁻¹ wide.
